# Thermal expansion and heat capacity: Rb3Cu2SeBr3, polymorph S1

The nominal charges in Rb3Cu2SeBr3 are Rb +1, Cu +1, Se -2 and Br -1.

The phonons here are calculated in the learned interatomic potential that was used for the structure search.

A harmonic crystal doesn't expand. A real one does because its frequencies change with strain, so that straining it can lower the phonons' free energy at the cost of some elastic energy. Two routes are taken. The first expands to first order about the static structure, which gives every direction. The second finds the least of the free energy over several volumes, which also gives the bulk modulus against temperature, but it keeps the static shape of the cell at each volume. Neither includes the change of frequency that the phonons' own amplitudes bring.

## Polymorph S1

The structure (P1, 36 atoms) was taken from DFT and relaxed again in the learned potential, since phonons need a structure at rest in the forces that are used. Its volume went from 32.965 to 32.920 Å³ per atom, a change of −0.1%, and the furthest that an atom moved within the cell was 0.257 Å. The conventional cell is then a = 4.877, b = 6.791 and c = 35.792 Å, with α = 90.0°, β = 91.3° and γ = 90.0°.

The force constants come from moving each of the 36 atoms of the primitive cell by ±0.02 Å along three axes, in a supercell of 1332 atoms whose shortest repeat is 36.5 Å. On a mesh of 16×12×2 wave vectors, which avoids Γ, the frequencies reach 9.24 THz and average 2.93 THz. The lowest is 0.10 THz, so none is imaginary.

The mesh's modes are spread as follows, per atom of the crystal. Each mode is divided among the elements by their shares of its kinetic energy.

| Frequency (THz) | All | Cu | Se | Br | Rb |
| --- | --- | --- | --- | --- | --- |
| 0.00 to 0.31 | 0.0038 | 0.0005 | 0.0003 | 0.0014 | 0.0016 |
| 0.31 to 0.62 | 0.0279 | 0.0047 | 0.0028 | 0.0096 | 0.0108 |
| 0.62 to 0.92 | 0.0896 | 0.0122 | 0.0069 | 0.0333 | 0.0371 |
| 0.92 to 1.23 | 0.1940 | 0.0278 | 0.0153 | 0.0724 | 0.0785 |
| 1.23 to 1.54 | 0.2329 | 0.0340 | 0.0151 | 0.0863 | 0.0975 |
| 1.54 to 1.85 | 0.2642 | 0.0361 | 0.0138 | 0.0951 | 0.1193 |
| 1.85 to 2.16 | 0.2639 | 0.0564 | 0.0119 | 0.0847 | 0.1108 |
| 2.16 to 2.46 | 0.2723 | 0.0362 | 0.0075 | 0.1301 | 0.0985 |
| 2.46 to 2.77 | 0.3410 | 0.0466 | 0.0103 | 0.1563 | 0.1278 |
| 2.77 to 3.08 | 0.4932 | 0.0322 | 0.0075 | 0.2229 | 0.2306 |
| 3.08 to 3.39 | 0.1800 | 0.0492 | 0.0146 | 0.0552 | 0.0609 |
| 3.39 to 3.70 | 0.0985 | 0.0420 | 0.0128 | 0.0247 | 0.0190 |
| 3.70 to 4.00 | 0.0859 | 0.0542 | 0.0150 | 0.0103 | 0.0065 |
| 4.00 to 4.31 | 0.0417 | 0.0272 | 0.0133 | 0.0008 | 0.0003 |
| 4.31 to 4.62 | 0.0159 | 0.0096 | 0.0061 | 0.0002 | 0.0001 |
| 4.62 to 4.93 | 0.0052 | 0.0017 | 0.0034 | 0.0000 | 0.0000 |
| 4.93 to 5.24 | 0.0394 | 0.0067 | 0.0290 | 0.0035 | 0.0001 |
| 5.24 to 5.55 | 0.0723 | 0.0349 | 0.0246 | 0.0125 | 0.0003 |
| 5.55 to 5.85 | 0.0237 | 0.0047 | 0.0188 | 0.0001 | 0.0001 |
| 5.85 to 6.16 | 0.0301 | 0.0071 | 0.0229 | 0.0001 | 0.0001 |
| 6.16 to 6.47 | 0.0150 | 0.0053 | 0.0097 | 0.0000 | 0.0000 |
| 6.47 to 6.78 | 0.0150 | 0.0096 | 0.0054 | 0.0000 | 0.0000 |
| 6.78 to 7.09 | 0.0260 | 0.0156 | 0.0103 | 0.0001 | 0.0000 |
| 7.09 to 7.39 | 0.0017 | 0.0010 | 0.0007 | 0.0000 | 0.0000 |
| 7.39 to 7.70 | 0.0069 | 0.0049 | 0.0021 | 0.0000 | 0.0000 |
| 7.70 to 8.01 | 0.0446 | 0.0307 | 0.0138 | 0.0000 | 0.0000 |
| 8.01 to 8.32 | 0.0255 | 0.0173 | 0.0081 | 0.0000 | 0.0000 |
| 8.32 to 8.63 | 0.0318 | 0.0209 | 0.0109 | 0.0000 | 0.0000 |
| 8.63 to 8.93 | 0.0145 | 0.0093 | 0.0051 | 0.0000 | 0.0000 |
| 8.93 to 9.24 | 0.0434 | 0.0281 | 0.0153 | 0.0000 | 0.0000 |

### Heat capacity and entropy

With x = hν/kT, a mode adds k·x²eˣ/(eˣ − 1)² to the heat capacity, k[x/(eˣ − 1) − ln(1 − e⁻ˣ)] to the entropy, and hν/2 + kT ln(1 − e⁻ˣ) to the free energy. These are averaged over the mesh, and given per atom. The mean square frequency is 11.85 THz², which corresponds to a Debye temperature of (h/k)·√(5⟨ν²⟩/3) = 213 K.

| T (K) | Free energy (meV) | Energy (meV) | Entropy (k) | Cv (k) | Cv (J/(g K)) |
| --- | --- | --- | --- | --- | --- |
| 0 | 18.17 | 18.17 | 0.0000 | 0.0000 | 0.0000 |
| 30 | 17.75 | 19.12 | 0.5309 | 1.0289 | 0.1096 |
| 40 | 17.14 | 20.20 | 0.8873 | 1.4503 | 0.1546 |
| 50 | 16.22 | 21.59 | 1.2466 | 1.7662 | 0.1882 |
| 75 | 12.63 | 25.97 | 2.0651 | 2.2478 | 0.2395 |
| 100 | 7.42 | 31.11 | 2.7500 | 2.5012 | 0.2666 |
| 125 | 0.86 | 36.68 | 3.3253 | 2.6490 | 0.2823 |
| 150 | −6.85 | 42.49 | 3.8171 | 2.7415 | 0.2922 |
| 200 | −25.10 | 54.55 | 4.6217 | 2.8448 | 0.3032 |
| 250 | −46.44 | 66.93 | 5.2628 | 2.8974 | 0.3088 |
| 300 | −70.30 | 79.49 | 5.7939 | 2.9274 | 0.3120 |
| 350 | −96.26 | 92.14 | 6.2467 | 2.9461 | 0.3140 |
| 400 | −124.04 | 104.87 | 6.6410 | 2.9584 | 0.3153 |
| 450 | −153.42 | 117.63 | 6.9899 | 2.9670 | 0.3162 |
| 500 | −184.23 | 130.43 | 7.3029 | 2.9731 | 0.3168 |
| 600 | −249.57 | 156.09 | 7.8457 | 2.9813 | 0.3177 |
| 700 | −319.21 | 181.80 | 8.3057 | 2.9862 | 0.3182 |
| 800 | −392.54 | 207.55 | 8.7047 | 2.9894 | 0.3186 |
| 900 | −469.10 | 233.32 | 9.0569 | 2.9916 | 0.3188 |
| 1000 | −548.52 | 259.11 | 9.3722 | 2.9932 | 0.3190 |

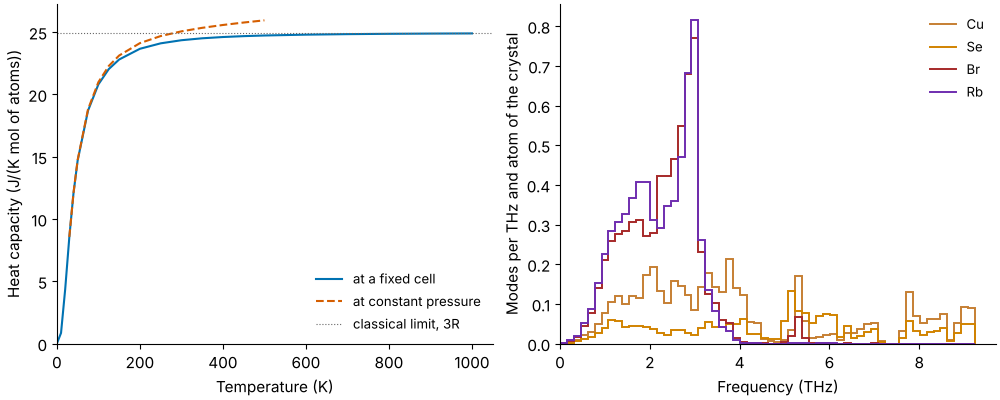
The lattice's heat capacity in S1 (left), and the density of the phonons from which it comes, divided among the elements by their shares of each mode's kinetic energy (right). The curve at constant pressure ends before the strain from warming passes 1.7% in the mean or 3% in one direction.

### Stiffness

The cell was strained by ±0.6% in each of the six Voigt directions, with shears as engineering strains, and its atoms were relaxed each time. x, y and z are the Cartesian axes in which the conventional cell's unit vectors are a = (1.000, 0.000, 0.001), b = (0.000, 1.000, 0.000), c = (−0.024, 0.000, 1.000). Stresses are in GPa, and positive in tension.

| Strain | xx | yy | zz | yz | xz | xy | Energy (meV/atom) | Largest shift (Å) |
| --- | --- | --- | --- | --- | --- | --- | --- | --- |
| +xx | 0.158 | 0.038 | 0.096 | 0.000 | −0.026 | 0.000 | 0.098 | 0.032 |
| −xx | −0.163 | −0.040 | −0.101 | 0.000 | 0.027 | 0.000 | 0.102 | 0.032 |
| +yy | 0.039 | 0.231 | 0.028 | 0.000 | −0.019 | 0.000 | 0.144 | 0.026 |
| −yy | −0.039 | −0.247 | −0.027 | 0.000 | 0.023 | 0.000 | 0.151 | 0.032 |
| +zz | 0.095 | 0.028 | 0.170 | 0.000 | −0.024 | 0.000 | 0.106 | 0.026 |
| −zz | −0.100 | −0.026 | −0.174 | 0.000 | 0.030 | 0.000 | 0.108 | 0.029 |
| +yz | 0.000 | 0.000 | 0.001 | 0.029 | 0.000 | −0.001 | 0.020 | 0.016 |
| −yz | 0.000 | 0.000 | 0.001 | −0.029 | 0.000 | 0.001 | 0.020 | 0.016 |
| +xz | −0.026 | −0.020 | −0.025 | 0.000 | 0.013 | 0.000 | 0.009 | 0.103 |
| −xz | 0.025 | 0.021 | 0.026 | 0.000 | −0.029 | 0.000 | 0.016 | 0.085 |
| +xy | 0.000 | 0.000 | 0.000 | −0.001 | 0.000 | 0.047 | 0.031 | 0.006 |
| −xy | 0.000 | 0.000 | 0.000 | 0.001 | 0.000 | −0.047 | 0.031 | 0.006 |

Each column of the stiffness is the difference between two such stresses over 0.012. So C₁₁ = (0.158 − (−0.163))/0.012 = 26.8 GPa. Making the matrix symmetric and giving it the relaxed structure's symmetry changes no entry by more than 0.2 GPa.

| C (GPa) | xx | yy | zz | yz | xz | xy |
| --- | --- | --- | --- | --- | --- | --- |
| xx | 26.8 | 6.5 | 16.3 | 0.0 | −4.3 | 0.0 |
| yy | 6.5 | 39.8 | 4.5 | 0.0 | −3.4 | 0.0 |
| zz | 16.3 | 4.5 | 28.7 | 0.0 | −4.4 | 0.0 |
| yz | 0.0 | 0.0 | 0.0 | 4.9 | 0.0 | −0.1 |
| xz | −4.3 | −3.4 | −4.4 | 0.0 | 3.6 | 0.0 |
| xy | 0.0 | 0.0 | 0.0 | −0.1 | 0.0 | 7.8 |

Its least eigenvalue is 2.5 GPa, so it resists every strain. Its inverse is the compliance S, and one over the sum of S's upper left nine entries is the static bulk modulus under even pressure, 12.0 GPa.

### Grüneisen parameters

The force constants were calculated again in each of the twelve strained cells. A mode with eigenvector e and angular frequency ω then has γᵢ = −⟨e|∂D/∂εᵢ|e⟩/(2ω²) = −∂ln ω/∂εᵢ, where D is the dynamical matrix, and its volume parameter is the mean of γ along x, y and z. The optical modes at Γ are these. Each tensor is given the relaxed structure's symmetry, since a supercell can have less. Modes within 0.005 THz share their mean. No separate long-range electric term is added to the phonons, so the splitting of longitudinal from transverse optical modes is missing at Γ and rough near it.

| Mode | THz | Mostly | γ xx | γ yy | γ zz | γ volume |
| --- | --- | --- | --- | --- | --- | --- |
| 4 | 0.28 | Rb 32% | −2.23 | −1.56 | −2.77 | −2.19 |
| 5 | 0.35 | Rb 44% | −0.04 | 1.04 | −0.10 | 0.30 |
| 6 | 0.38 | Rb 54% | 0.37 | −1.70 | 1.86 | 0.18 |
| 7 | 0.40 | Cu 31% | 1.04 | 1.27 | 1.88 | 1.40 |
| 8 | 0.61 | Rb 42% | −0.11 | −0.66 | −1.58 | −0.79 |
| 9 | 0.69 | Rb 41% | 1.40 | 0.00 | 0.90 | 0.77 |
| 10 | 0.70 | Rb 44% | 0.87 | −0.86 | 0.33 | 0.11 |
| 11 | 0.80 | Rb 48% | −0.81 | −1.83 | −1.02 | −1.22 |
| 12 | 0.84 | Rb 56% | 1.49 | −0.15 | 2.86 | 1.40 |
| 13 | 0.88 | Rb 51% | 1.94 | −0.49 | 2.43 | 1.29 |
| 14 | 0.96 | Br 51% | −0.02 | −1.82 | 0.89 | −0.32 |
| 15 | 1.03 | Rb 47% | −1.32 | −2.68 | −0.04 | −1.35 |
| 16 | 1.04 | Rb 34% | −1.49 | −0.62 | −1.36 | −1.16 |
| 17 | 1.06 | Rb 50% | 1.38 | −3.39 | −1.33 | −1.12 |
| 18 | 1.10 | Rb 49% | 0.28 | −0.91 | 0.00 | −0.21 |
| 19 | 1.21 | Br 50% | 1.36 | −0.90 | 2.61 | 1.02 |
| 20 | 1.25 | Cu 40% | −3.73 | −3.19 | −1.00 | −2.64 |
| 21 | 1.29 | Rb 31% | −0.44 | −0.64 | 0.59 | −0.17 |
| 22 | 1.34 | Rb 49% | 1.54 | −1.59 | 0.81 | 0.25 |
| 23 | 1.35 | Rb 47% | −0.93 | −1.10 | −0.79 | −0.94 |
| 24 | 1.40 | Rb 39% | −0.46 | −0.04 | −0.89 | −0.46 |
| 25 | 1.41 | Cu 34% | −0.54 | −2.26 | 1.23 | −0.52 |
| 26 | 1.46 | Rb 44% | 2.48 | −0.46 | 2.47 | 1.50 |
| 27 | 1.52 | Cu 68% | 0.28 | 1.44 | −0.71 | 0.34 |
| 28 | 1.54 | Rb 52% | 2.43 | 0.02 | 3.11 | 1.86 |
| 29 | 1.58 | Rb 41% | −0.09 | −0.06 | 0.01 | −0.05 |
| 30 | 1.60 | Rb 44% | −0.01 | −0.24 | 0.09 | −0.06 |
| 31 | 1.65 | Br 48% | 2.09 | −0.40 | 2.05 | 1.25 |
| 32 | 1.69 | Rb 59% | 0.94 | −0.90 | 2.00 | 0.68 |
| 33 | 1.70 | Rb 40% | 0.87 | −0.35 | 0.48 | 0.33 |
| 34 | 1.75 | Rb 50% | −0.02 | −0.23 | −0.17 | −0.14 |
| 35 | 1.78 | Rb 49% | 1.78 | −0.76 | 1.16 | 0.73 |
| 36 | 1.79 | Br 51% | −0.91 | −0.04 | −1.13 | −0.69 |
| 37 | 1.83 | Rb 42% | 2.55 | 0.12 | 2.99 | 1.89 |
| 38 | 1.93 | Rb 73% | 2.26 | −0.69 | 3.38 | 1.65 |
| 39 | 1.95 | Cu 50% | 2.23 | 0.39 | 1.51 | 1.38 |
| 40 | 2.01 | Rb 39% | 2.30 | −0.14 | 1.80 | 1.32 |
| 41 | 2.11 | Cu 32% | 2.25 | 0.14 | 1.77 | 1.39 |
| 42 | 2.12 | Cu 83% | 2.74 | 1.42 | −0.07 | 1.36 |
| 43 | 2.15 | Cu 65% | 3.33 | 0.93 | 1.03 | 1.77 |
| 44 | 2.20 | Br 35% | 2.13 | −0.03 | 1.59 | 1.23 |
| 45 | 2.24 | Br 82% | 2.32 | −0.82 | 3.83 | 1.78 |
| 46 | 2.25 | Br 65% | 2.26 | −0.21 | 2.76 | 1.60 |
| 47 | 2.31 | Br 50% | 2.54 | −0.03 | 2.60 | 1.70 |
| 48 | 2.40 | Br 56% | 2.29 | −0.63 | 3.79 | 1.82 |
| 49 | 2.40 | Br 58% | 2.26 | −0.88 | 3.69 | 1.69 |
| 50 | 2.47 | Rb 65% | 2.45 | −0.14 | 2.38 | 1.56 |
| 51 | 2.55 | Br 54% | 2.36 | −1.03 | 3.60 | 1.64 |
| 52 | 2.58 | Br 50% | 2.42 | −0.52 | 3.55 | 1.82 |
| 53 | 2.59 | Rb 65% | 3.08 | 0.19 | 3.43 | 2.23 |
| 54 | 2.70 | Br 50% | 2.62 | −0.77 | 3.66 | 1.84 |
| 55 | 2.71 | Rb 49% | 2.54 | 0.12 | 3.13 | 1.93 |
| 56 | 2.72 | Cu 37% | 2.48 | 0.50 | 2.30 | 1.76 |
| 57 | 2.73 | Br 40% | 2.02 | 1.02 | 2.31 | 1.79 |
| 58 | 2.76 | Cu 37% | 0.81 | 1.56 | 0.77 | 1.05 |
| 59 | 2.80 | Br 50% | 2.74 | −0.69 | 3.89 | 1.98 |
| 60 | 2.81 | Cu 34% | 2.85 | 0.80 | 2.59 | 2.08 |
| 61 | 2.85 | Rb 48% | 3.31 | 0.28 | 3.32 | 2.30 |
| 62 | 2.86 | Rb 49% | 2.93 | 0.33 | 3.50 | 2.25 |
| 63 | 2.87 | Rb 42% | 2.93 | 0.33 | 3.50 | 2.25 |
| 64 | 2.89 | Br 49% | 4.16 | 0.66 | 3.89 | 2.91 |
| 65 | 2.93 | Br 45% | 1.00 | 4.41 | 0.97 | 2.13 |
| 66 | 2.94 | Br 48% | 3.12 | 1.82 | 3.54 | 2.82 |
| 67 | 2.95 | Br 50% | 3.12 | 1.82 | 3.54 | 2.82 |
| 68 | 2.99 | Br 50% | 0.82 | 4.00 | 1.15 | 1.99 |
| 69 | 2.99 | Br 46% | 0.82 | 4.00 | 1.15 | 1.99 |
| 70 | 3.00 | Br 50% | −0.32 | 7.46 | −0.39 | 2.25 |
| 71 | 3.01 | Br 51% | −0.33 | 7.27 | −0.33 | 2.20 |
| 72 | 3.03 | Br 50% | −0.28 | 7.28 | −0.33 | 2.22 |
| 73 | 3.04 | Br 50% | −0.22 | 7.25 | −0.23 | 2.27 |
| 74 | 3.07 | Rb 49% | 0.23 | 6.41 | 0.29 | 2.31 |
| 75 | 3.08 | Rb 49% | 1.13 | 3.98 | 1.36 | 2.15 |
| 76 | 3.08 | Rb 49% | 1.13 | 3.98 | 1.36 | 2.15 |
| 77 | 3.11 | Rb 50% | 0.03 | 7.21 | 0.01 | 2.42 |
| 78 | 3.12 | Br 43% | 1.87 | 1.32 | 2.10 | 1.76 |
| 79 | 3.12 | Rb 47% | 0.29 | 6.41 | 0.30 | 2.33 |
| 80 | 3.13 | Rb 51% | 0.16 | 7.31 | 0.10 | 2.52 |
| 81 | 3.15 | Br 37% | 0.04 | 4.42 | 0.18 | 1.54 |
| 82 | 3.21 | Cu 57% | 0.94 | 1.96 | 0.72 | 1.21 |
| 83 | 3.24 | Rb 47% | 2.46 | −0.01 | 2.17 | 1.54 |
| 84 | 3.26 | Cu 59% | 0.48 | 0.20 | 0.67 | 0.45 |
| 85 | 3.37 | Rb 29% | 1.61 | 0.33 | 1.39 | 1.11 |
| 86 | 3.57 | Br 45% | 2.09 | 0.25 | 1.70 | 1.35 |
| 87 | 3.64 | Br 32% | 1.85 | 0.25 | 1.51 | 1.21 |
| 88 | 3.78 | Cu 42% | 2.34 | 0.26 | 0.96 | 1.19 |
| 89 | 3.87 | Cu 52% | 2.09 | 0.31 | 0.89 | 1.10 |
| 90 | 3.87 | Cu 37% | 2.09 | 0.31 | 0.89 | 1.10 |
| 91 | 3.88 | Cu 70% | 2.60 | 0.62 | 0.69 | 1.30 |
| 92 | 4.08 | Cu 75% | 3.20 | 0.68 | −0.16 | 1.24 |
| 93 | 4.35 | Cu 91% | 3.52 | 0.54 | 0.01 | 1.35 |
| 94 | 5.06 | Se 83% | −0.22 | 0.52 | 0.29 | 0.20 |
| 95 | 5.09 | Se 90% | −0.11 | 0.64 | −0.19 | 0.11 |
| 96 | 5.50 | Cu 62% | 1.68 | −0.07 | 1.86 | 1.15 |
| 97 | 5.52 | Cu 57% | 1.98 | −0.17 | 2.16 | 1.32 |
| 98 | 5.61 | Se 68% | −0.14 | 0.21 | 0.07 | 0.05 |
| 99 | 5.73 | Se 69% | 0.34 | 0.51 | 0.21 | 0.35 |
| 100 | 5.90 | Cu 62% | 0.08 | −0.01 | 0.16 | 0.07 |
| 101 | 6.41 | Se 94% | 0.70 | 0.06 | 0.35 | 0.37 |
| 102 | 6.75 | Cu 65% | −0.69 | 0.38 | −0.11 | −0.14 |
| 103 | 7.59 | Cu 71% | −0.43 | −0.31 | 0.26 | −0.16 |
| 104 | 7.79 | Cu 68% | −0.53 | −0.25 | 0.16 | −0.21 |
| 105 | 8.11 | Cu 72% | −0.11 | 0.41 | 0.09 | 0.13 |
| 106 | 8.59 | Cu 66% | 0.07 | 0.65 | 0.07 | 0.26 |
| 107 | 9.08 | Cu 65% | 0.21 | −0.18 | 0.33 | 0.12 |
| 108 | 9.23 | Cu 65% | 0.23 | 0.04 | 0.29 | 0.19 |

Over the whole mesh, with the branches numbered by frequency at each wave vector:

| Branch | Range (THz) | Mean γ | Its standard deviation | Heat capacity at 300 K (k) | Mostly |
| --- | --- | --- | --- | --- | --- |
| 1 | 0.10 to 1.12 | −1.24 | 0.53 | 0.999 | Rb 36% |
| 2 | 0.15 to 1.14 | −0.94 | 0.48 | 0.999 | Rb 37% |
| 3 | 0.22 to 1.21 | −0.53 | 0.55 | 0.998 | Rb 34% |
| 4 | 0.30 to 1.24 | −0.53 | 0.67 | 0.998 | Rb 36% |
| 5 | 0.34 to 1.31 | −0.27 | 0.68 | 0.998 | Rb 41% |
| 6 | 0.46 to 1.34 | −0.19 | 0.69 | 0.998 | Rb 44% |
| 7 | 0.49 to 1.43 | −0.16 | 0.72 | 0.998 | Rb 43% |
| 8 | 0.53 to 1.45 | −0.13 | 0.53 | 0.997 | Rb 43% |
| 9 | 0.63 to 1.46 | −0.06 | 0.49 | 0.997 | Rb 43% |
| 10 | 0.70 to 1.51 | −0.10 | 0.51 | 0.997 | Rb 43% |
| 11 | 0.81 to 1.53 | 0.09 | 0.60 | 0.997 | Rb 45% |
| 12 | 0.84 to 1.55 | 0.04 | 0.60 | 0.997 | Rb 43% |
| 13 | 0.94 to 1.58 | 0.09 | 0.64 | 0.997 | Rb 44% |
| 14 | 0.97 to 1.60 | 0.11 | 0.66 | 0.996 | Rb 43% |
| 15 | 1.01 to 1.64 | 0.22 | 0.66 | 0.996 | Rb 44% |
| 16 | 1.08 to 1.65 | 0.21 | 0.66 | 0.996 | Rb 43% |
| 17 | 1.09 to 1.68 | 0.34 | 0.71 | 0.996 | Rb 43% |
| 18 | 1.13 to 1.72 | 0.41 | 0.68 | 0.995 | Rb 42% |
| 19 | 1.18 to 1.74 | 0.39 | 0.71 | 0.995 | Rb 43% |
| 20 | 1.21 to 1.77 | 0.46 | 0.77 | 0.995 | Rb 41% |
| 21 | 1.27 to 1.82 | 0.60 | 0.77 | 0.995 | Rb 43% |
| 22 | 1.31 to 1.86 | 0.60 | 0.75 | 0.995 | Rb 45% |
| 23 | 1.35 to 1.89 | 0.78 | 0.53 | 0.994 | Rb 46% |
| 24 | 1.38 to 1.91 | 0.68 | 0.61 | 0.994 | Rb 46% |
| 25 | 1.43 to 1.95 | 0.80 | 0.69 | 0.994 | Rb 46% |
| 26 | 1.46 to 1.99 | 0.90 | 0.60 | 0.994 | Rb 47% |
| 27 | 1.49 to 2.01 | 0.90 | 0.63 | 0.993 | Rb 45% |
| 28 | 1.53 to 2.03 | 0.84 | 0.59 | 0.993 | Rb 45% |
| 29 | 1.58 to 2.07 | 0.93 | 0.57 | 0.993 | Rb 46% |
| 30 | 1.60 to 2.09 | 0.92 | 0.54 | 0.993 | Rb 47% |
| 31 | 1.66 to 2.10 | 1.00 | 0.58 | 0.993 | Rb 48% |
| 32 | 1.69 to 2.13 | 1.02 | 0.60 | 0.992 | Rb 47% |
| 33 | 1.72 to 2.18 | 0.99 | 0.62 | 0.992 | Rb 44% |
| 34 | 1.76 to 2.20 | 1.15 | 0.54 | 0.992 | Rb 47% |
| 35 | 1.80 to 2.22 | 1.08 | 0.55 | 0.991 | Rb 40% |
| 36 | 1.81 to 2.25 | 1.07 | 0.49 | 0.991 | Br 38% |
| 37 | 1.82 to 2.28 | 1.16 | 0.42 | 0.991 | Br 40% |
| 38 | 1.90 to 2.28 | 1.24 | 0.34 | 0.991 | Br 44% |
| 39 | 1.94 to 2.29 | 1.30 | 0.32 | 0.990 | Br 41% |
| 40 | 2.02 to 2.29 | 1.29 | 0.34 | 0.990 | Br 44% |
| 41 | 2.07 to 2.31 | 1.40 | 0.31 | 0.990 | Br 44% |
| 42 | 2.11 to 2.33 | 1.46 | 0.30 | 0.989 | Br 45% |
| 43 | 2.14 to 2.35 | 1.55 | 0.26 | 0.989 | Br 43% |
| 44 | 2.18 to 2.37 | 1.46 | 0.29 | 0.989 | Br 47% |
| 45 | 2.22 to 2.39 | 1.55 | 0.29 | 0.988 | Br 46% |
| 46 | 2.24 to 2.44 | 1.53 | 0.32 | 0.988 | Br 46% |
| 47 | 2.33 to 2.48 | 1.59 | 0.22 | 0.988 | Br 47% |
| 48 | 2.36 to 2.52 | 1.60 | 0.23 | 0.987 | Br 49% |
| 49 | 2.38 to 2.56 | 1.70 | 0.30 | 0.987 | Br 44% |
| 50 | 2.43 to 2.58 | 1.69 | 0.24 | 0.987 | Br 44% |
| 51 | 2.45 to 2.62 | 1.70 | 0.25 | 0.986 | Br 45% |
| 52 | 2.47 to 2.64 | 1.79 | 0.20 | 0.986 | Br 46% |
| 53 | 2.48 to 2.69 | 1.83 | 0.25 | 0.986 | Br 44% |
| 54 | 2.49 to 2.75 | 1.80 | 0.21 | 0.986 | Br 44% |
| 55 | 2.52 to 2.76 | 1.86 | 0.21 | 0.985 | Br 46% |
| 56 | 2.54 to 2.79 | 1.90 | 0.25 | 0.985 | Br 43% |
| 57 | 2.56 to 2.80 | 1.92 | 0.27 | 0.985 | Br 46% |
| 58 | 2.57 to 2.81 | 1.95 | 0.25 | 0.985 | Br 46% |
| 59 | 2.59 to 2.83 | 2.00 | 0.30 | 0.984 | Br 44% |
| 60 | 2.62 to 2.86 | 2.08 | 0.25 | 0.984 | Br 46% |
| 61 | 2.63 to 2.88 | 2.12 | 0.29 | 0.984 | Br 47% |
| 62 | 2.64 to 2.90 | 2.09 | 0.33 | 0.984 | Br 47% |
| 63 | 2.66 to 2.91 | 2.12 | 0.32 | 0.983 | Br 47% |
| 64 | 2.69 to 2.93 | 2.23 | 0.37 | 0.983 | Br 49% |
| 65 | 2.70 to 2.94 | 2.28 | 0.36 | 0.983 | Br 48% |
| 66 | 2.72 to 2.97 | 2.25 | 0.34 | 0.983 | Br 49% |
| 67 | 2.75 to 2.99 | 2.27 | 0.31 | 0.983 | Br 47% |
| 68 | 2.76 to 3.00 | 2.27 | 0.30 | 0.982 | Br 47% |
| 69 | 2.77 to 3.01 | 2.36 | 0.35 | 0.982 | Rb 47% |
| 70 | 2.80 to 3.02 | 2.40 | 0.39 | 0.982 | Rb 48% |
| 71 | 2.82 to 3.04 | 2.23 | 0.30 | 0.982 | Rb 48% |
| 72 | 2.83 to 3.04 | 2.26 | 0.25 | 0.982 | Rb 48% |
| 73 | 2.89 to 3.06 | 2.29 | 0.20 | 0.981 | Rb 51% |
| 74 | 2.90 to 3.08 | 2.32 | 0.25 | 0.981 | Rb 50% |
| 75 | 2.93 to 3.09 | 2.28 | 0.26 | 0.981 | Rb 50% |
| 76 | 2.94 to 3.10 | 2.29 | 0.34 | 0.981 | Rb 50% |
| 77 | 2.95 to 3.12 | 2.25 | 0.34 | 0.981 | Rb 50% |
| 78 | 2.97 to 3.15 | 2.11 | 0.37 | 0.980 | Rb 49% |
| 79 | 2.98 to 3.18 | 1.99 | 0.36 | 0.980 | Rb 46% |
| 80 | 3.00 to 3.20 | 1.71 | 0.37 | 0.980 | Rb 40% |
| 81 | 3.01 to 3.24 | 1.62 | 0.33 | 0.979 | Rb 40% |
| 82 | 3.02 to 3.31 | 1.40 | 0.21 | 0.979 | Rb 34% |
| 83 | 3.12 to 3.40 | 1.30 | 0.22 | 0.978 | Cu 32% |
| 84 | 3.12 to 3.45 | 1.30 | 0.17 | 0.977 | Cu 35% |
| 85 | 3.21 to 3.52 | 1.33 | 0.14 | 0.976 | Cu 36% |
| 86 | 3.22 to 3.60 | 1.31 | 0.13 | 0.975 | Cu 32% |
| 87 | 3.38 to 3.69 | 1.25 | 0.15 | 0.974 | Cu 39% |
| 88 | 3.43 to 3.80 | 1.26 | 0.15 | 0.973 | Cu 41% |
| 89 | 3.52 to 3.86 | 1.02 | 0.19 | 0.971 | Cu 60% |
| 90 | 3.58 to 3.91 | 0.98 | 0.18 | 0.971 | Cu 67% |
| 91 | 3.73 to 4.06 | 1.17 | 0.28 | 0.969 | Cu 69% |
| 92 | 3.77 to 4.09 | 1.34 | 0.13 | 0.967 | Cu 77% |
| 93 | 3.90 to 4.35 | 0.83 | 0.30 | 0.964 | Cu 67% |
| 94 | 3.92 to 5.04 | 0.36 | 0.22 | 0.960 | Se 53% |
| 95 | 5.05 to 5.26 | 0.25 | 0.25 | 0.946 | Se 76% |
| 96 | 5.09 to 5.48 | 0.80 | 0.42 | 0.943 | Se 45% |
| 97 | 5.31 to 5.50 | 1.16 | 0.28 | 0.941 | Cu 55% |
| 98 | 5.32 to 5.62 | 0.81 | 0.43 | 0.940 | Se 46% |
| 99 | 5.54 to 6.07 | 0.24 | 0.08 | 0.932 | Se 79% |
| 100 | 5.68 to 6.22 | 0.18 | 0.08 | 0.926 | Se 74% |
| 101 | 6.28 to 6.99 | 0.00 | 0.16 | 0.912 | Se 50% |
| 102 | 6.47 to 7.10 | −0.09 | 0.02 | 0.905 | Cu 61% |
| 103 | 7.59 to 7.85 | −0.14 | 0.03 | 0.881 | Cu 70% |
| 104 | 7.75 to 8.06 | −0.09 | 0.09 | 0.877 | Cu 68% |
| 105 | 8.08 to 8.41 | 0.09 | 0.08 | 0.867 | Cu 68% |
| 106 | 8.38 to 8.65 | 0.19 | 0.04 | 0.858 | Cu 66% |
| 107 | 8.79 to 9.18 | 0.20 | 0.04 | 0.845 | Cu 65% |
| 108 | 8.91 to 9.24 | 0.23 | 0.03 | 0.840 | Cu 65% |

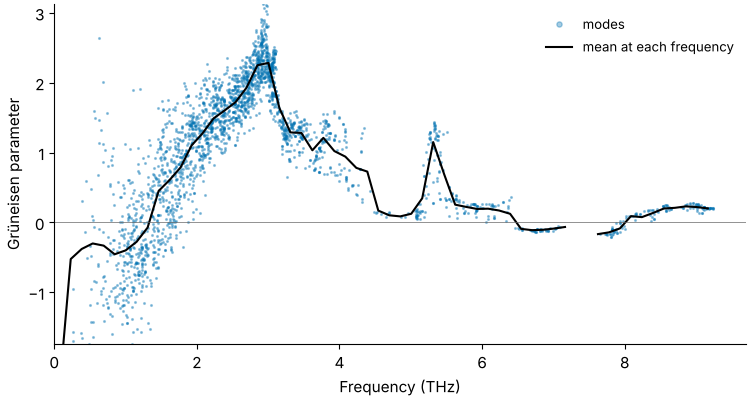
The volume Grüneisen parameters of 2,500 modes of S1 picked at random from the mesh, of which 7 lie outside the plot. A positive one softens as the crystal swells. Modes with a negative one hold 15.1% of the heat capacity at 300 K.

### Expansion to first order

Warming at a fixed cell builds up a thermal pressure, positive in compression, whose slope with temperature is Σ c·γᵢ/V over the modes, where c is a mode's heat capacity. Letting the cell yield turns that into α = S·Σ c·γ/V. At 300 K, Cv = 2.9274 k per atom and V = 32.920 Å³ per atom, so Cv/V = 1.2277 MPa/K.

| Direction | γ, weighted by heat capacity | Thermal pressure's slope (MPa/K) | α (10⁻⁶/K) |
| --- | --- | --- | --- |
| xx | 1.129 | 1.386 | 24.69 |
| yy | 1.060 | 1.301 | 20.54 |
| zz | 1.061 | 1.303 | 17.28 |
| yz | 0.000 | 0.000 | 0.00 |
| xz | −0.414 | −0.508 | −71.56 |
| xy | 0.000 | 0.000 | 0.00 |

The first three add up to a volume coefficient of 62.5×10⁻⁶/K, and the shears are engineering strains. The tensor's principal values are −15.0, 20.5, 57.0×10⁻⁶/K. Zero-point motion alone swells the static cell by 0.45% in volume. The heat capacity at constant pressure adds T·V·α·C·α, which is 0.0857 k per atom at 300 K.

| T (K) | γ = αBV/Cv | α along a (10⁻⁶/K) | along b | along c | α volume | Volume over the static one (%) | Cp (J/(K mol of atoms)) |
| --- | --- | --- | --- | --- | --- | --- | --- |
| 30 | 0.327 | 4.40 | 4.07 | 4.08 | 11.75 | 0.453 | 8.560 |
| 40 | 0.470 | 8.93 | 8.10 | 7.81 | 23.80 | 0.471 | 12.078 |
| 50 | 0.543 | 12.80 | 11.29 | 10.62 | 33.53 | 0.500 | 14.726 |
| 75 | 0.608 | 18.68 | 15.86 | 14.58 | 47.77 | 0.604 | 18.797 |
| 100 | 0.620 | 21.36 | 17.91 | 16.41 | 54.21 | 0.733 | 20.976 |
| 125 | 0.621 | 22.68 | 18.94 | 17.38 | 57.47 | 0.873 | 22.275 |
| 150 | 0.619 | 23.41 | 19.52 | 17.96 | 59.30 | 1.019 | 23.113 |
| 200 | 0.615 | 24.12 | 20.11 | 18.56 | 61.16 | 1.321 | 24.107 |
| 250 | 0.612 | 24.44 | 20.39 | 18.86 | 62.03 | 1.629 | 24.674 |
| 300 | 0.611 | 24.62 | 20.54 | 19.03 | 62.51 | 1.940 | 25.053 |
| 350 | 0.610 | 24.72 | 20.63 | 19.13 | 62.80 | 2.254 | 25.335 |
| 400 | 0.609 | 24.79 | 20.69 | 19.19 | 62.98 | 2.568 | 25.563 |
| 450 | 0.609 | 24.83 | 20.73 | 19.24 | 63.11 | 2.883 | 25.760 |
| 500 | 0.608 | 24.86 | 20.76 | 19.27 | 63.20 | 3.199 | 25.937 |

Under 30 K the mesh is too coarse for the few modes that count. By 600 K the strain from warming has passed 1.7% in the mean or 3% in one direction, and a theory of first order gives no value.

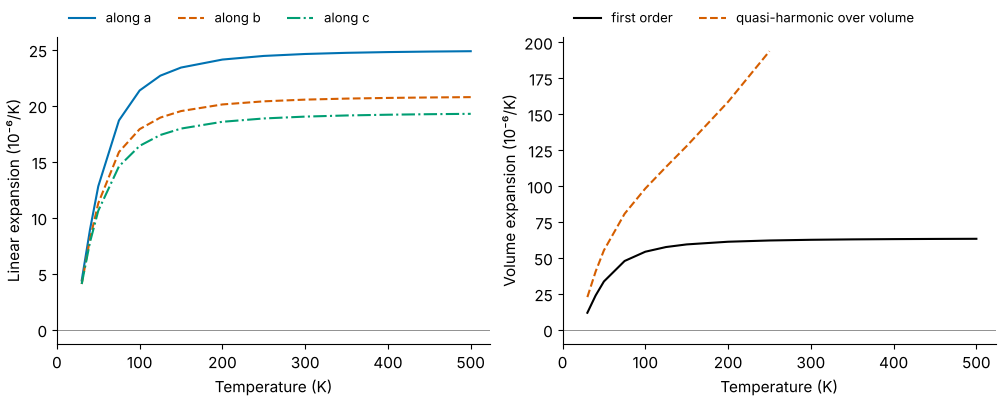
The coefficients of thermal expansion of S1, along the conventional cell's axes to first order (left) and of its volume (right). The first-order curves end before the strain from warming passes 1.7% in the mean or 3% in one direction. The quasi-harmonic curve ends where its least free energy leaves the volumes in the fit, or at 1,000 K.

### The quasi-harmonic approximation over volume

At each of these volumes the cell's shape and the atoms were relaxed in the static potential, and the phonons were calculated again. Energies are in meV per atom, the static one being measured from the static minimum.

| Change (%) | Volume (Å³/atom) | Static energy | Static pressure (GPa) | Lowest mode (THz) | Mean (THz) | Phonons' free energy at 0 K | 300 K | 600 K | 900 K | In the fit |
| --- | --- | --- | --- | --- | --- | --- | --- | --- | --- | --- |
| −3.5 | 31.768 | 2.00 | 0.597 | 0.10 | 3.029 | 18.79 | −67.54 | −244.13 | −460.96 | no |
| −2.0 | 32.262 | 0.60 | 0.313 | 0.10 | 2.983 | 18.50 | −68.80 | −246.60 | −464.66 | no |
| −1.0 | 32.591 | 0.14 | 0.142 | 0.11 | 2.953 | 18.32 | −69.62 | −248.24 | −467.11 | yes |
| 0.0 | 32.920 | 0.00 | 0.000 | 0.10 | 2.929 | 18.17 | −70.30 | −249.57 | −469.10 | yes |
| 1.0 | 33.250 | 0.12 | −0.117 | 0.10 | 2.913 | 18.07 | −70.71 | −250.38 | −470.32 | yes |
| 2.0 | 33.579 | 0.53 | −0.281 | 0.10 | 2.878 | 17.86 | −71.69 | −252.33 | −473.22 | yes |
| 3.5 | 34.073 | 1.75 | −0.509 | 0.10 | 2.826 | 17.53 | −73.34 | −255.58 | −478.10 | yes |
| 5.0 | 34.566 | 3.64 | −0.713 | 0.10 | 2.777 | 17.23 | −74.89 | −258.64 | −482.67 | no |
| 7.0 | 35.225 | 7.08 | −0.954 | 0.11 | 2.713 | 16.83 | −77.00 | −262.83 | −488.95 | no |
| 9.5 | 36.048 | 12.66 | −1.211 | 0.11 | 2.640 | 16.38 | −79.61 | −267.99 | −496.68 | no |

Modes that are imaginary or under 0.1 THz are left out of the sums, and take their entropy with them. So the fit uses the longest run of volumes round the static one in which a real lowest mode keeps a third of its frequency, the share that is left out changes by under 0.05%, the cell relaxed, and the results lie on smooth curves.

The static energy is fitted by a third-order Birch–Murnaghan curve, which gives the calculated pressures within 0.02 GPa, and the phonons' free energy by a parabola, which misses it at 300 K by at most 0.144 meV per atom. Their sum F is least at the equilibrium volume. There B = V·∂²F/∂V², α = (∂s/∂V)/B with s the entropy, and Cp = Cv + T·V·B·α².

| T (K) | Volume (Å³/atom) | B (GPa) | α volume (10⁻⁶/K) | The same to first order | Cp (J/(K mol of atoms)) |
| --- | --- | --- | --- | --- | --- |
| 0 | 33.1283 | 12.1 | 0.0 | 0.0 | 0.000 |
| 50 | 33.1598 | 11.7 | 55.2 | 33.5 | 14.794 |
| 75 | 33.2172 | 11.4 | 80.6 | 47.8 | 18.865 |
| 100 | 33.2916 | 11.1 | 98.2 | 54.2 | 21.066 |
| 125 | 33.3797 | 10.8 | 113.2 | 57.5 | 22.422 |
| 150 | 33.4805 | 10.5 | 127.7 | 59.3 | 23.359 |
| 200 | 33.7205 | 10.1 | 158.5 | 61.2 | 24.726 |
| 250 | 34.0179 | 9.8 | 193.7 | 62.0 | 26.010 |

By 300 K the least free energy has left the volumes in the fit, and no value is given.

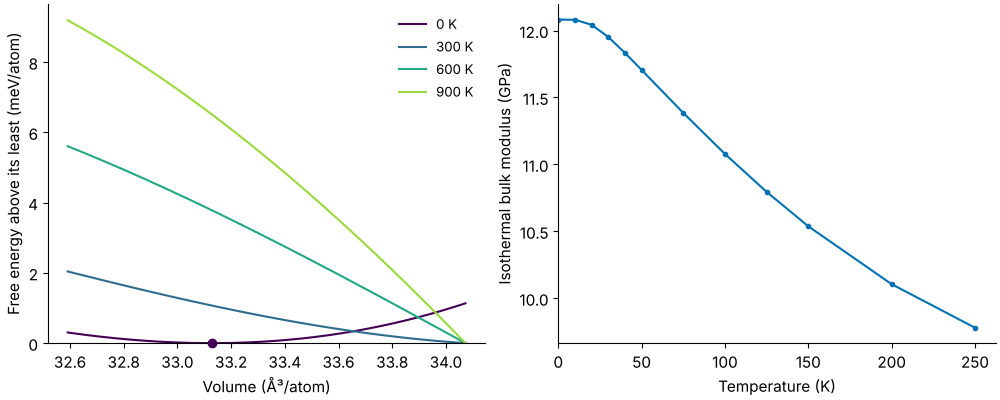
The fitted quasi-harmonic free energy of S1 against volume, each curve measured from its own lowest value, with a dot on each minimum that lies inside the range (left). The bulk modulus is the curvature at the minimum (right).

### Error bars

The first-order calculation was repeated with a supercell of 720 atoms, a mesh of 12×8×2 and strains of ±1.0%. Its lowest mode is 0.05i THz. At 300 K the two runs give the following.

| Run | α along a (10⁻⁶/K) | along b | along c | α volume | γ = αBV/Cv | Static B (GPa) | Cp (J/(K mol of atoms)) | Entropy (J/(K mol of atoms)) |
| --- | --- | --- | --- | --- | --- | --- | --- | --- |
| Main | 24.62 | 20.54 | 19.03 | 62.51 | 0.61 | 12.00 | 25.05 | 48.17 |
| Repeated | 25.05 | 22.05 | 22.38 | 68.02 | 0.69 | 12.47 | 25.08 | 48.14 |

The route over volume ends at 250 K, so the two theories' difference there is carried to 300 K in proportion to the temperature.

The potential was tested against r²SCAN+rVV10 in a cell of 36 atoms of S1, at rest and with every atom moved at random by about 0.06 Å along each axis, one way and then the opposite way. The part of the forces that changes sign is harmonic, and the part that keeps its sign is anharmonic.

| Part | DFT's rms force (eV/Å) | The potential's over DFT's, by least squares | Rms miss |
| --- | --- | --- | --- |
| Harmonic | 0.2314 | 1.04 | 7% |
| Anharmonic | 0.0429 | 1.02 | 9% |

Scaling each set of constants to match DFT gives a further row. The expansion goes as the cubic constants over the square of the harmonic ones, γ as their plain ratio, B as the harmonic ones, and the entropy as −1.5R times their logarithm.

| Value | Source | Arithmetic | Change |
| --- | --- | --- | --- |
| Volume expansion, first order (10⁻⁶/K) | supercell, mesh and strain | 68.02 − 62.51 | 5.51 |
| Volume expansion, first order (10⁻⁶/K) | the two theories | (193.68 − 62.03) × 300/250 | 157.98 |
| Volume expansion, first order (10⁻⁶/K) | the overall force ratio to DFT | 62.51 × (1.04²/1.02 − 1) | 3.78 |
| Grüneisen parameter, αBV/Cv | supercell, mesh and strain | 0.69 − 0.61 | 0.08 |
| Grüneisen parameter, αBV/Cv | the two theories | 157.98 × 0.0098, which is BV/Cv in 10⁶ K | 1.55 |
| Grüneisen parameter, αBV/Cv | the overall force ratio to DFT | 0.61 × (1.04/1.02 − 1) | 0.01 |
| Cp (J/(K mol of atoms)) | supercell, mesh and strain | 25.08 − 25.05 | 0.03 |
| Cp (J/(K mol of atoms)) | the expansion's bar | 2 × 158.12/92.49 × 0.71, which is Cp − Cv; 92.49 is the sum of the principal expansions without their signs | 2.43 |
| Vibrational entropy (J/(K mol of atoms)) | supercell, mesh and strain | 48.14 − 48.17 | −0.03 |
| Vibrational entropy (J/(K mol of atoms)) | the overall force ratio to DFT | 1.5R × ln 1.04 | 0.49 |
| Static bulk modulus (GPa) | supercell, mesh and strain | 12.47 − 12.00 | 0.47 |
| Static bulk modulus (GPa) | the overall force ratio to DFT | 12.00 × (1/1.04 − 1) | −0.46 |

A value's bar is the root of the sum of the squares of its changes, and at least one in the last place that is printed.

## The polymorph's values

| At 300 K | Value | Error bar | The bar covers |
| --- | --- | --- | --- |
| Volume expansion, first order (10⁻⁶/K) | 62.5 | ±158.1 | supercell, mesh and strain; the two theories; the overall force ratio to DFT |
| Grüneisen parameter, αBV/Cv | 0.61 | ±1.55 | supercell, mesh and strain; the two theories; the overall force ratio to DFT |
| Cp (J/(K mol of atoms)) | 25.05 | ±2.43 | supercell, mesh and strain; the expansion's bar |
| Vibrational entropy (J/(K mol of atoms)) | 48.17 | ±0.49 | supercell, mesh and strain; the overall force ratio to DFT |
| Static bulk modulus (GPa) | 12.0 | ±0.7 | supercell, mesh and strain; the overall force ratio to DFT |
| Cp (J/(g K)) | 0.321 | ±0.031 | supercell, mesh and strain; the expansion's bar |
| Debye temperature of the hot limit, from the mean square frequency (K) | 213 | not calculated | nothing |

The linear expansion of S1 at 300 K, to first order and in 10⁻⁶/K, is:

| Run | Along a | Along b | Along c | Least principal value | Middle | Greatest |
| --- | --- | --- | --- | --- | --- | --- |
| Main | 24.6 | 20.5 | 19.0 | −15.0 | 20.5 | 57.0 |
| Repeated with other settings | 25.1 | 22.0 | 22.4 | −8.4 | 22.0 | 54.3 |

As a test, six supercells were drawn from the harmonic phonons' own distribution of displacements, with zero-point motion. This is the rms force that the harmonic constants miss in them, as a share of the whole, at the first of 100, 300 and 600 K where it passes 40%. The test's supercell is smaller than the phonons', and has harmonic constants of its own. A large share need not shift an element's mean frequency much.

| T (K) | All atoms of S1 | Cu | Se | Br | Rb |
| --- | --- | --- | --- | --- | --- |
| 600 | 50% | 52% | 41% | 51% | 52% |

No bar covers anharmonicity beyond the quasi-harmonic level or the functional's error. The test against DFT enters only as overall ratios of the forces in a fixed cell, and strains nothing, so the potential's error can be far over these bars, most of all in the bulk modulus. Even at 100 K the two routes give 54.2 and 98.2 × 10⁻⁶/K for S1, so their difference may be partly numerical. In S1 50% of the rms force at 600 K isn't harmonic, so its values at that temperature and above are rough. No separate long-range electric term is added to the phonons, so the splitting of longitudinal from transverse optical modes is missing at Γ and rough near it. Values above room temperature assume that the phase survives.
